# Permittivity and Born charges: BaCaPb4Br2O5, polymorph F1

The nominal charges in BaCaPb4Br2O5 are Ba +2, Ca +2, Pb +2, Br -1 and O -2.

The state of this polymorph that was run is F1-1.

## The electrons' response

A steady field polarises the electrons while the nuclei stay where they are. Density-functional perturbation theory gives that response, local fields included, here in r²SCAN in our DFT code, starting from a mesh of 3×2×2 k-points. The cell is the one that was relaxed for the vibrations, in r²SCAN+rVV10, and the axes are its Cartesian ones. The gap in this run is 2.96 eV.

It returned the following, as our script lays it out, with the sites numbered from 0 in the order O1, O2, O3, O4, O5, O6, O7, O8, O9, O10, O11, O12, O13, O14, O15, O16, O17, O18, O19, O20, Ca1, Ca2, Ca3, Ca4, Br1, Br2, Br3, Br4, Br5, Br6, Br7, Br8, Ba1, Ba2, Ba3, Ba4, Pb1, Pb2, Pb3, Pb4, Pb5, Pb6, Pb7, Pb8, Pb9, Pb10, Pb11, Pb12, Pb13, Pb14, Pb15, Pb16.

```
  ε∞ (high-frequency dielectric tensor):
        4.842998    -0.000000    -0.000000
       -0.000000     4.740318     0.000000
       -0.000000     0.000000     4.695986
  Born effective charges Z* (e; rows j = field, columns β = displacement):
    site 0:
         -2.205914    -0.293359    -0.702506
         -0.282717    -2.142947    -0.522202
         -0.959871    -0.735945    -3.185229
    site 1:
         -1.851276     0.000000    -0.245227
          0.000000    -4.498578    -0.000000
          0.035323    -0.000000    -1.614517
    site 2:
         -2.308665    -0.243227    -0.797670
         -0.137446    -2.032187    -0.416933
         -1.010990    -0.571730    -3.135707
    site 3:
         -2.308665    -0.243227     0.797670
         -0.137446    -2.032187     0.416933
          1.010990     0.571730    -3.135707
    site 4:
         -2.205914    -0.293359     0.702506
         -0.282717    -2.142947     0.522202
          0.959871     0.735945    -3.185229
    site 5:
         -1.851276     0.000000     0.245227
          0.000000    -4.498578    -0.000000
         -0.035323    -0.000000    -1.614517
    site 6:
         -2.308665     0.243227    -0.797670
          0.137446    -2.032187     0.416933
         -1.010990     0.571730    -3.135707
    site 7:
         -2.205914     0.293359    -0.702506
          0.282717    -2.142947     0.522202
         -0.959871     0.735945    -3.185229
    site 8:
         -2.205914     0.293359     0.702506
          0.282717    -2.142947    -0.522202
          0.959871    -0.735945    -3.185229
    site 9:
         -2.308665     0.243227     0.797670
          0.137446    -2.032187    -0.416933
          1.010990    -0.571730    -3.135707
    site 10:
         -2.308665    -0.243227    -0.797670
         -0.137446    -2.032187    -0.416933
         -1.010990    -0.571730    -3.135707
    site 11:
         -1.851276     0.000000     0.245227
          0.000000    -4.498578    -0.000000
         -0.035323    -0.000000    -1.614517
    site 12:
         -2.205914    -0.293359    -0.702506
         -0.282717    -2.142947    -0.522202
         -0.959871    -0.735945    -3.185229
    site 13:
         -2.205914    -0.293359     0.702506
         -0.282717    -2.142947     0.522202
          0.959871     0.735945    -3.185229
    site 14:
         -2.308665    -0.243227     0.797670
         -0.137446    -2.032187     0.416933
          1.010990     0.571730    -3.135707
    site 15:
         -1.851276     0.000000    -0.245227
          0.000000    -4.498578    -0.000000
          0.035323    -0.000000    -1.614517
    site 16:
         -2.205914     0.293359    -0.702506
          0.282717    -2.142947     0.522202
         -0.959871     0.735945    -3.185229
    site 17:
         -2.308665     0.243227    -0.797670
          0.137446    -2.032187     0.416933
         -1.010990     0.571730    -3.135707
    site 18:
         -2.308665     0.243227     0.797670
          0.137446    -2.032187    -0.416933
          1.010990    -0.571730    -3.135707
    site 19:
         -2.205914     0.293359     0.702506
          0.282717    -2.142947    -0.522202
          0.959871    -0.735945    -3.185229
    site 20:
          2.054726     0.000000    -0.093609
          0.000000     3.071449    -0.000000
          0.175368    -0.000000     2.301414
    site 21:
          2.054726    -0.000000     0.093609
         -0.000000     3.071449    -0.000000
         -0.175368    -0.000000     2.301414
    site 22:
          2.054726    -0.000000     0.093609
         -0.000000     3.071449    -0.000000
         -0.175368    -0.000000     2.301414
    site 23:
          2.054726     0.000000    -0.093609
          0.000000     3.071449    -0.000000
          0.175368    -0.000000     2.301414
    site 24:
         -2.240379     0.458578     0.003321
          0.479449    -1.421141     0.082227
          0.051789     0.042004    -1.430743
    site 25:
         -2.240379     0.458578    -0.003321
          0.479449    -1.421141    -0.082227
         -0.051789    -0.042004    -1.430743
    site 26:
         -2.240379    -0.458578    -0.003321
         -0.479449    -1.421141     0.082227
         -0.051789     0.042004    -1.430743
    site 27:
         -2.240379    -0.458578     0.003321
         -0.479449    -1.421141    -0.082227
          0.051789    -0.042004    -1.430743
    site 28:
         -2.240379     0.458578    -0.003321
          0.479449    -1.421141    -0.082227
         -0.051789    -0.042004    -1.430743
    site 29:
         -2.240379     0.458578     0.003321
          0.479449    -1.421141     0.082227
          0.051789     0.042004    -1.430743
    site 30:
         -2.240379    -0.458578     0.003321
         -0.479449    -1.421141    -0.082227
          0.051789    -0.042004    -1.430743
    site 31:
         -2.240379    -0.458578    -0.003321
         -0.479449    -1.421141     0.082227
         -0.051789     0.042004    -1.430743
    site 32:
          3.170166     0.000000    -0.055828
          0.000000     2.936763    -0.000000
         -0.127147    -0.000000     2.631254
    site 33:
          3.170166    -0.000000     0.055828
         -0.000000     2.936763    -0.000000
          0.127147    -0.000000     2.631254
    site 34:
          3.170166    -0.000000     0.055828
         -0.000000     2.936763    -0.000000
          0.127147    -0.000000     2.631254
    site 35:
          3.170166     0.000000    -0.055828
          0.000000     2.936763    -0.000000
         -0.127147    -0.000000     2.631254
    site 36:
          2.529406     0.082270     0.058264
          0.639763     2.458765    -0.425509
          0.167615    -0.170409     3.248722
    site 37:
          2.529406     0.082270    -0.058264
          0.639763     2.458765     0.425509
         -0.167615     0.170409     3.248722
    site 38:
          2.538744     0.636377     0.030228
          0.077487     2.382692     0.000609
         -0.022763    -0.057564     2.843882
    site 39:
          2.538744     0.636377    -0.030228
          0.077487     2.382692    -0.000609
          0.022763     0.057564     2.843882
    site 40:
          2.538744    -0.636377    -0.030228
         -0.077487     2.382692     0.000609
          0.022763    -0.057564     2.843882
    site 41:
          2.538744    -0.636377     0.030228
         -0.077487     2.382692    -0.000609
         -0.022763     0.057564     2.843882
    site 42:
          2.529406    -0.082270    -0.058264
         -0.639763     2.458765    -0.425509
         -0.167615    -0.170409     3.248722
    site 43:
          2.529406    -0.082270     0.058264
         -0.639763     2.458765     0.425509
          0.167615     0.170409     3.248722
    site 44:
          2.529406     0.082270    -0.058264
          0.639763     2.458765     0.425509
         -0.167615     0.170409     3.248722
    site 45:
          2.529406     0.082270     0.058264
          0.639763     2.458765    -0.425509
          0.167615    -0.170409     3.248722
    site 46:
          2.538744     0.636377    -0.030228
          0.077487     2.382692    -0.000609
          0.022763     0.057564     2.843882
    site 47:
          2.538744     0.636377     0.030228
          0.077487     2.382692     0.000609
         -0.022763    -0.057564     2.843882
    site 48:
          2.538744    -0.636377     0.030228
         -0.077487     2.382692    -0.000609
         -0.022763     0.057564     2.843882
    site 49:
          2.538744    -0.636377    -0.030228
         -0.077487     2.382692     0.000609
          0.022763    -0.057564     2.843882
    site 50:
          2.529406    -0.082270     0.058264
         -0.639763     2.458765     0.425509
          0.167615     0.170409     3.248722
    site 51:
          2.529406    -0.082270    -0.058264
         -0.639763     2.458765    -0.425509
         -0.167615    -0.170409     3.248722
  Z* charge neutrality: 0.02952476 e pre-enforcement
  ε∞ is read to err by 0.009462, Z* by 0.001045 e
```

This build chooses its own k-points for the field. Its relative estimates, times the values, put the error of ε∞ at 0.00946 and that of the charges at 0.00104 e.

The principal values of the electronic permittivity ε∞ are 4.696, 4.740 and 4.843, with a mean of 4.760. Their square roots, 2.167, 2.177 and 2.201, are the refractive indices well below the gap and above the vibrations.

## Born charges

A Born charge Z*(αβ) is the dipole along α that appears for each Å that the atom moves along β, which is also the force along β in a field along α. The charges have to sum to zero over the cell. Our DFT code's raw ones missed that by 0.03 e, which it took off itself. The printed tensors come to the following in e, for one atom of each site:

| Site | Atoms | Mean | Principal values of the symmetric part |
| --- | --- | --- | --- |
| O1 | 8 | -2.511 | -3.93 -1.90 -1.71 |
| O2 | 4 | -2.655 | -4.50 -1.89 -1.57 |
| O3 | 8 | -2.492 | -3.86 -1.94 -1.68 |
| Ca1 | 4 | 2.476 | 2.05 2.31 3.07 |
| Br1 | 8 | -1.697 | -2.45 -1.45 -1.19 |
| Ba1 | 4 | 2.913 | 2.62 2.94 3.19 |
| Pb1 | 8 | 2.746 | 2.06 2.83 3.35 |
| Pb3 | 8 | 2.588 | 2.09 2.82 2.85 |

The mean Born charges are -2.53 on O (nominally -2), +2.48 on Ca (nominally +2), -1.70 on Br (nominally -1), +2.91 on Ba (nominally +2) and +2.67 on Pb (nominally +2). A Born charge differs from the ion's own charge because electrons shift along the bonds as their lengths change. The nominal charges are only those assumed for the formula, and needn't be the ions' own.

## The lattice's part

In a slow field the ions move too, along the modes that were calculated for the vibrations at Γ. A mode with the mass-weighted eigenvector e has the dipole p(α) = Σ Z*(αβ) e(β)/√m, summed over the atoms, and adds 4π(e²/4πε₀) p(α) p(β)/(V ω²) to the permittivity, where e²/4πε₀ = 14.400 eV Å.

For the mode that adds most, at 129 cm⁻¹ (B3u), |p|² is 1.17479 e²/amu, ω² is 0.06114 eV/Å²/amu and V is 1185.91 Å³. So it adds 4π × 14.400 × 1.17479/(1185.91 × 0.06114) = 2.932 to the trace, or 0.977 to the mean. All the real modes that carry a dipole follow.

| cm⁻¹ | Symmetry | Dipole p (e/√amu) | Δε xx | yy | zz | yz | xz | xy | Mean |
| --- | --- | --- | --- | --- | --- | --- | --- | --- | --- |
| 29.2 | B3u | 0.0436 0.0000 0.0000 | 0.093 | 0.000 | 0.000 | 0.000 | 0.000 | 0.000 | 0.031 |
| 29.4 | B2u | 0.0000 -0.1944 0.0000 | 0.000 | 1.816 | 0.000 | 0.000 | 0.000 | 0.000 | 0.605 |
| 44.9 | B2u | 0.0000 -0.3065 0.0000 | 0.000 | 1.938 | 0.000 | 0.000 | 0.000 | 0.000 | 0.646 |
| 51.2 | B1u | 0.0000 0.0000 -0.1769 | 0.000 | 0.000 | 0.495 | 0.000 | 0.000 | 0.000 | 0.165 |
| 52.6 | B2u | 0.0000 0.1536 0.0000 | 0.000 | 0.354 | 0.000 | 0.000 | 0.000 | 0.000 | 0.118 |
| 60.0 | B1u | 0.0000 0.0000 0.4713 | 0.000 | 0.000 | 2.558 | 0.000 | 0.000 | 0.000 | 0.853 |
| 64.1 | B3u | 0.1935 0.0000 0.0000 | 0.378 | 0.000 | 0.000 | 0.000 | 0.000 | 0.000 | 0.126 |
| 67.6 | B3u | 0.0087 0.0000 0.0000 | 0.001 | 0.000 | 0.000 | 0.000 | 0.000 | 0.000 | 0.000 |
| 70.3 | B1u | 0.0000 0.0000 -0.1736 | 0.000 | 0.000 | 0.253 | 0.000 | 0.000 | 0.000 | 0.084 |
| 74.4 | B2u | 0.0000 0.0762 0.0000 | 0.000 | 0.044 | 0.000 | 0.000 | 0.000 | 0.000 | 0.015 |
| 75.0 | B3u | -0.1806 0.0000 0.0000 | 0.241 | 0.000 | 0.000 | 0.000 | 0.000 | 0.000 | 0.080 |
| 76.4 | B1u | 0.0000 0.0000 0.0441 | 0.000 | 0.000 | 0.014 | 0.000 | 0.000 | 0.000 | 0.005 |
| 80.9 | B1u | 0.0000 0.0000 0.0368 | 0.000 | 0.000 | 0.009 | 0.000 | 0.000 | 0.000 | 0.003 |
| 81.0 | B2u | 0.0000 0.0081 0.0000 | 0.000 | 0.000 | 0.000 | 0.000 | 0.000 | 0.000 | 0.000 |
| 84.3 | B3u | 0.1859 0.0000 0.0000 | 0.202 | 0.000 | 0.000 | 0.000 | 0.000 | 0.000 | 0.067 |
| 85.2 | B1u | 0.0000 0.0000 0.1662 | 0.000 | 0.000 | 0.158 | 0.000 | 0.000 | 0.000 | 0.053 |
| 88.4 | B3u | -0.0971 0.0000 0.0000 | 0.050 | 0.000 | 0.000 | 0.000 | 0.000 | 0.000 | 0.017 |
| 91.0 | B1u | 0.0000 0.0000 0.4123 | 0.000 | 0.000 | 0.852 | 0.000 | 0.000 | 0.000 | 0.284 |
| 92.3 | B2u | 0.0000 -0.0196 0.0000 | 0.000 | 0.002 | 0.000 | 0.000 | 0.000 | 0.000 | 0.001 |
| 93.2 | B3u | -0.3656 0.0000 0.0000 | 0.638 | 0.000 | 0.000 | 0.000 | 0.000 | 0.000 | 0.213 |
| 93.6 | B2u | 0.0000 0.0058 0.0000 | 0.000 | 0.000 | 0.000 | 0.000 | 0.000 | 0.000 | 0.000 |
| 100.0 | B2u | 0.0000 -0.4474 0.0000 | 0.000 | 0.830 | 0.000 | 0.000 | 0.000 | 0.000 | 0.277 |
| 103.9 | B1u | 0.0000 0.0000 0.2156 | 0.000 | 0.000 | 0.179 | 0.000 | 0.000 | 0.000 | 0.060 |
| 111.7 | B3u | -0.1291 0.0000 0.0000 | 0.055 | 0.000 | 0.000 | 0.000 | 0.000 | 0.000 | 0.018 |
| 121.4 | B3u | 0.0525 0.0000 0.0000 | 0.008 | 0.000 | 0.000 | 0.000 | 0.000 | 0.000 | 0.003 |
| 122.2 | B2u | 0.0000 -0.2962 0.0000 | 0.000 | 0.244 | 0.000 | 0.000 | 0.000 | 0.000 | 0.081 |
| 125.6 | B1u | 0.0000 0.0000 -0.0014 | 0.000 | 0.000 | 0.000 | 0.000 | 0.000 | 0.000 | 0.000 |
| 128.9 | B3u | 1.0839 0.0000 0.0000 | 2.932 | 0.000 | 0.000 | 0.000 | 0.000 | 0.000 | 0.977 |
| 138.7 | B1u | 0.0000 0.0000 0.0362 | 0.000 | 0.000 | 0.003 | 0.000 | 0.000 | 0.000 | 0.001 |
| 154.1 | B1u | 0.0000 0.0000 -0.0828 | 0.000 | 0.000 | 0.012 | 0.000 | 0.000 | 0.000 | 0.004 |
| 158.0 | B3u | 0.2380 0.0000 0.0000 | 0.094 | 0.000 | 0.000 | 0.000 | 0.000 | 0.000 | 0.031 |
| 183.7 | B1u | 0.0000 0.0000 0.0808 | 0.000 | 0.000 | 0.008 | 0.000 | 0.000 | 0.000 | 0.003 |
| 183.7 | B3u | 0.0218 0.0000 0.0000 | 0.001 | 0.000 | 0.000 | 0.000 | 0.000 | 0.000 | 0.000 |
| 224.0 | B3u | -0.5137 0.0000 0.0000 | 0.218 | 0.000 | 0.000 | 0.000 | 0.000 | 0.000 | 0.073 |
| 229.6 | B1u | 0.0000 0.0000 1.1463 | 0.000 | 0.000 | 1.034 | 0.000 | 0.000 | 0.000 | 0.345 |
| 230.9 | B2u | 0.0000 -0.0507 0.0000 | 0.000 | 0.002 | 0.000 | 0.000 | 0.000 | 0.000 | 0.001 |
| 241.7 | B2u | 0.0000 -0.2759 0.0000 | 0.000 | 0.054 | 0.000 | 0.000 | 0.000 | 0.000 | 0.018 |
| 266.8 | B3u | -0.0413 0.0000 0.0000 | 0.001 | 0.000 | 0.000 | 0.000 | 0.000 | 0.000 | 0.000 |
| 267.2 | B1u | 0.0000 0.0000 0.9961 | 0.000 | 0.000 | 0.577 | 0.000 | 0.000 | 0.000 | 0.192 |
| 291.3 | B3u | -1.3536 0.0000 0.0000 | 0.896 | 0.000 | 0.000 | 0.000 | 0.000 | 0.000 | 0.299 |
| 295.6 | B1u | 0.0000 0.0000 -0.1011 | 0.000 | 0.000 | 0.005 | 0.000 | 0.000 | 0.000 | 0.002 |
| 302.6 | B2u | 0.0000 -0.3989 0.0000 | 0.000 | 0.072 | 0.000 | 0.000 | 0.000 | 0.000 | 0.024 |
| 314.0 | B2u | 0.0000 -0.4748 0.0000 | 0.000 | 0.095 | 0.000 | 0.000 | 0.000 | 0.000 | 0.032 |
| 335.6 | B1u | 0.0000 0.0000 1.6877 | 0.000 | 0.000 | 1.050 | 0.000 | 0.000 | 0.000 | 0.350 |
| 335.9 | B3u | 0.0831 0.0000 0.0000 | 0.003 | 0.000 | 0.000 | 0.000 | 0.000 | 0.000 | 0.001 |
| 356.2 | B2u | 0.0000 -1.4057 0.0000 | 0.000 | 0.646 | 0.000 | 0.000 | 0.000 | 0.000 | 0.215 |
| 364.4 | B3u | 1.5982 0.0000 0.0000 | 0.798 | 0.000 | 0.000 | 0.000 | 0.000 | 0.000 | 0.266 |
| 389.0 | B1u | 0.0000 0.0000 -0.1360 | 0.000 | 0.000 | 0.005 | 0.000 | 0.000 | 0.000 | 0.002 |
| 420.2 | B2u | 0.0000 0.4199 0.0000 | 0.000 | 0.041 | 0.000 | 0.000 | 0.000 | 0.000 | 0.014 |
| 433.8 | B1u | 0.0000 0.0000 -2.1883 | 0.000 | 0.000 | 1.056 | 0.000 | 0.000 | 0.000 | 0.352 |
| 436.2 | B3u | 0.2502 0.0000 0.0000 | 0.014 | 0.000 | 0.000 | 0.000 | 0.000 | 0.000 | 0.005 |
| 447.0 | B3u | -0.4955 0.0000 0.0000 | 0.051 | 0.000 | 0.000 | 0.000 | 0.000 | 0.000 | 0.017 |
| 448.5 | B1u | 0.0000 0.0000 1.7835 | 0.000 | 0.000 | 0.656 | 0.000 | 0.000 | 0.000 | 0.219 |
| 466.4 | B2u | 0.0000 -2.9165 0.0000 | 0.000 | 1.623 | 0.000 | 0.000 | 0.000 | 0.000 | 0.541 |
| 542.1 | B2u | 0.0000 0.1301 0.0000 | 0.000 | 0.002 | 0.000 | 0.000 | 0.000 | 0.000 | 0.001 |
| 554.0 | B3u | -1.3750 0.0000 0.0000 | 0.256 | 0.000 | 0.000 | 0.000 | 0.000 | 0.000 | 0.085 |
| 569.1 | B1u | 0.0000 0.0000 0.1028 | 0.000 | 0.000 | 0.001 | 0.000 | 0.000 | 0.000 | 0.000 |

With ε∞, the static permittivity is:

```
11.770   0.000   0.000
 0.000  12.504   0.000
 0.000   0.000  13.618
```

Its principal values are 11.77, 12.50 and 13.62, with a mean of 12.63, of which the lattice gives 62%. It is the value at fixed cell shape, harmonic and at 0 K.

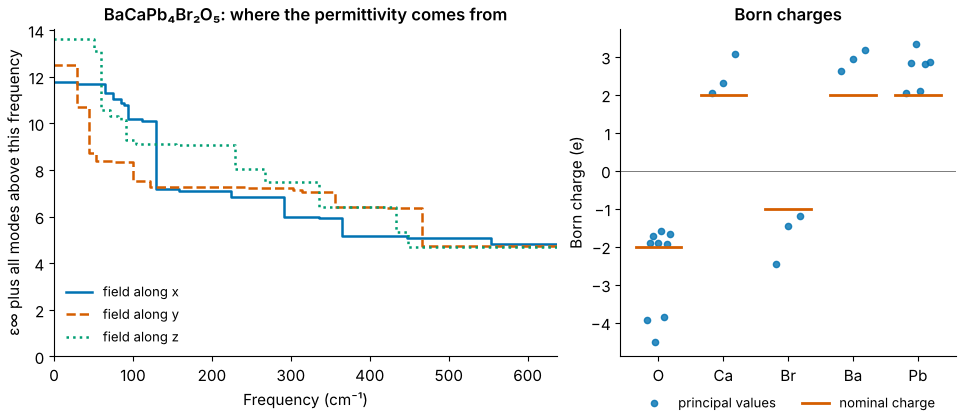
Left: the diagonal entries of the permittivity of polymorph F1 of BaCaPb4Br2O5, as ε∞ plus what each real polar mode adds, summed from the highest mode down, so that they reach the static values at zero frequency. Right: the three principal values of the Born charge of each site, by element.

## Longitudinal modes

A long longitudinal wave of polarisation carries its own field, which stiffens it. For a wave along the unit vector q, the dynamical matrix gains 4π(e²/4πε₀) (q·p)(q·p)′/(V q·ε∞·q) between any two polar modes. The table has the polar modes' frequencies in cm⁻¹, in order, without that field and for waves along each axis. A row needn't be one mode throughout, since the field mixes them.

| No field | q along x | q along y | q along z |
| --- | --- | --- | --- |
| 29.2 | 29.3 | 29.2 | 29.2 |
| 29.4 | 29.4 | 31.4 | 29.4 |
| 44.9 | 44.9 | 48.9 | 44.9 |
| 51.2 | 51.2 | 51.2 | 51.8 |
| 52.6 | 52.6 | 54.7 | 52.6 |
| 60.0 | 60.0 | 60.0 | 64.1 |
| 64.1 | 64.9 | 64.1 | 65.6 |
| 67.6 | 67.6 | 67.6 | 67.6 |
| 70.3 | 70.3 | 70.3 | 71.8 |
| 74.4 | 74.4 | 74.6 | 74.4 |
| 75.0 | 75.6 | 75.0 | 75.0 |
| 76.4 | 76.4 | 76.4 | 76.5 |
| 80.9 | 80.9 | 80.9 | 80.9 |
| 81.0 | 81.0 | 81.0 | 81.0 |
| 84.3 | 84.9 | 84.3 | 84.3 |
| 85.2 | 85.2 | 85.2 | 85.6 |
| 88.4 | 88.5 | 88.4 | 88.4 |
| 91.0 | 91.0 | 91.0 | 92.3 |
| 92.3 | 92.3 | 92.3 | 93.2 |
| 93.2 | 93.6 | 93.2 | 93.6 |
| 93.6 | 95.6 | 93.6 | 95.7 |
| 100.0 | 100.0 | 103.9 | 100.0 |
| 103.9 | 103.9 | 105.3 | 105.6 |
| 111.7 | 111.8 | 111.7 | 111.7 |
| 121.4 | 121.4 | 121.4 | 121.4 |
| 122.2 | 122.2 | 124.8 | 122.2 |
| 125.6 | 125.6 | 125.6 | 125.6 |
| 128.9 | 138.7 | 128.9 | 128.9 |
| 138.7 | 150.6 | 138.7 | 138.7 |
| 154.1 | 154.1 | 154.1 | 154.2 |
| 158.0 | 161.4 | 158.0 | 158.0 |
| 183.7 | 183.7 | 183.7 | 183.7 |
| 183.7 | 183.8 | 183.7 | 183.8 |
| 224.0 | 227.4 | 224.0 | 224.0 |
| 229.6 | 229.6 | 229.6 | 230.9 |
| 230.9 | 230.9 | 231.0 | 239.5 |
| 241.7 | 241.7 | 242.4 | 241.7 |
| 266.8 | 266.8 | 266.8 | 266.8 |
| 267.2 | 267.2 | 267.2 | 276.4 |
| 291.3 | 295.6 | 291.3 | 291.3 |
| 295.6 | 302.6 | 295.6 | 295.7 |
| 302.6 | 309.0 | 303.6 | 302.6 |
| 314.0 | 314.0 | 315.5 | 314.0 |
| 335.6 | 335.6 | 335.6 | 335.9 |
| 335.9 | 336.0 | 335.9 | 356.2 |
| 356.2 | 356.2 | 364.4 | 356.6 |
| 364.4 | 389.0 | 369.2 | 364.4 |
| 389.0 | 398.1 | 389.0 | 389.1 |
| 420.2 | 420.2 | 421.0 | 420.2 |
| 433.8 | 433.8 | 433.8 | 436.2 |
| 436.2 | 437.0 | 436.2 | 442.3 |
| 447.0 | 448.5 | 447.0 | 447.0 |
| 448.5 | 451.0 | 448.5 | 466.4 |
| 466.4 | 466.4 | 541.2 | 536.3 |
| 542.1 | 542.1 | 552.7 | 542.1 |
| 554.0 | 569.1 | 554.0 | 554.0 |
| 569.1 | 573.1 | 569.1 | 569.4 |

The Lyddane–Sachs–Teller relation checks the bookkeeping: the product of the squared frequencies with the field, over that without it, has to equal ε(0)/ε∞ along q. Along x the product is 2.430, and 11.770/4.843 = 2.430. Along y the product is 2.638, and 12.504/4.740 = 2.638. Along z the product is 2.900, and 13.618/4.696 = 2.900.

Over all directions the highest polar vibration reaches 573 cm⁻¹, against 569 without the field.

## Error bars

The mean of ε∞ is 4.76 ± 0.01. Worked out again, it changes by 0.009 with ε∞ raised by the program's estimate of its error.

The mean static permittivity is 12.63 ± 0.03. Worked out again, it changes by 0.024 with every frequency raised by 0.11%, as the tests moved the first frozen mode, with its noise added in quadrature; by 0.004 with the Born charges raised by the program's estimate of their error; by 0.009 with ε∞ raised by the program's estimate of its error. In quadrature those give 0.026.

The error bars are numerical, and rounded up. They leave out the functional's own error, which is usually the larger, and all effects of temperature.

```
Our DFT code, r²SCAN, ε∞ and the Born charges: 52 atoms (Pnma at rest), 3×2×2 k-points, 500 eV, 6 s on one NVIDIA H100 GPU
```

## Limits

The static value is harmonic, at 0 K and fixed cell shape, and leaves out any conduction by ions or electrons.
